# The orderings of TlAgAs3AuO9 on framework F1

The nominal charges in TlAgAs3AuO9 are Tl +1, Ag +1, As +5, Au +1 and O -2. This lists ways in which its elements can be arranged on one framework, each relaxed, atoms and cell together. These energies come from a learned interatomic potential, not from DFT, and are for static structures at zero pressure.

Framework F1 was taken from state S1. In its cell of 60 atoms, Ag, Au and Tl share sites, which gives 34650 arrangements. With the shared sites taken as alike it has space group Cm, and 2 symmetry operations map the cell on itself. 1527 distinct ones were relaxed. A lattice cluster expansion proposed most of them, by importance sampling, but every energy is the potential's own. In 1275 the atoms left the framework as they relaxed. Most random orderings don't keep this framework.

The mean cell, in Å and degrees: a 8.386, b 8.397, c 14.498, α 90.1, β 106.8, γ 120.0
Its other atoms, in fractional coordinates:
As 0.458 0.642 0.725
As 0.799 0.642 0.725
As 0.123 0.971 0.724
As 0.462 0.971 0.724
As 0.795 0.301 0.726
As 0.123 0.301 0.726
As 0.495 0.150 0.278
As 0.825 0.150 0.278
As 0.160 0.490 0.279
As 0.501 0.490 0.279
As 0.827 0.821 0.280
As 0.166 0.821 0.280
O 0.588 0.869 0.801
O 0.634 0.583 0.795
O 0.330 0.740 0.651
O 0.285 0.404 0.650
O 0.306 0.532 0.799
O 0.623 0.704 0.650
O 0.259 0.204 0.799
O 0.306 0.924 0.797
O 0.994 0.073 0.652
O 0.952 0.740 0.651
O 0.972 0.869 0.801
O 0.286 0.032 0.649
O 0.915 0.532 0.799
O 0.974 0.255 0.803
O 0.660 0.404 0.650
O 0.621 0.073 0.652
O 0.635 0.204 0.799
O 0.950 0.357 0.651
O 0.420 0.971 0.352
O 0.423 0.602 0.353
O 0.519 0.332 0.204
O 0.238 0.002 0.203
O 0.130 0.638 0.351
O 0.570 0.047 0.200
O 0.087 0.303 0.353
O 0.089 0.933 0.354
O 0.192 0.669 0.202
O 0.909 0.332 0.204
O 0.794 0.971 0.352
O 0.243 0.386 0.208
O 0.752 0.638 0.351
O 0.749 0.256 0.351
O 0.859 0.002 0.203
O 0.571 0.669 0.202
O 0.461 0.303 0.353
O 0.911 0.724 0.206
The shared sites:
1 0.910 0.030 0.901
2 0.556 0.342 0.502
3 0.583 0.367 0.909
4 0.179 0.342 0.502
5 0.242 0.699 0.896
6 0.533 0.673 0.502
7 0.191 0.989 0.502
8 0.369 0.756 0.089
9 0.984 0.572 0.504
10 0.039 0.093 0.094
11 0.731 0.066 0.504
12 0.715 0.434 0.104

Each line gives the elements on the shared sites in that order, the space group before relaxing if it isn't P1, the number of arrangements that symmetry makes the same as this one, the relaxed volume in Å³/atom, and the energy in meV per atom above the lowest state of TlAgAs3AuO9 that the search found. These are the 100 lowest of the 1527, in no order.

Ag Au Tl Au Tl Tl Ag Ag Au Tl Au Ag, Cm, ×1, 14.00, +3.5, left the framework
Tl Au Ag Au Tl Au Ag Au Tl Ag Ag Tl, Cm, ×1, 13.88, +11.6
Ag Au Tl Au Tl Au Ag Au Tl Tl Ag Ag, Cm, ×1, 13.88, +11.1
Tl Au Tl Ag Ag Tl Au Tl Au Ag Au Ag, ×2, 14.00, +4.6, left the framework
Ag Ag Tl Au Tl Tl Au Ag Au Tl Au Ag, ×2, 14.00, +3.5, left the framework
Ag Ag Tl Au Ag Au Au Tl Tl Tl Au Ag, ×2, 13.98, +5.1, left the framework
Tl Au Tl Ag Tl Au Au Ag Tl Ag Au Ag, ×2, 14.00, +8.6, left the framework
Ag Au Tl Au Ag Ag Au Tl Tl Tl Ag Au, Cm, ×1, 13.88, +8.0
Ag Au Ag Au Tl Au Au Ag Tl Tl Ag Tl, Cm, ×1, 13.89, +1.0
Ag Au Tl Au Tl Tl Au Ag Ag Tl Ag Au, Cm, ×1, 13.89, +11.3
Tl Au Ag Au Ag Au Ag Tl Tl Ag Au Tl, Cm, ×1, 13.98, +5.3, left the framework
Tl Au Tl Au Tl Au Au Ag Tl Ag Ag Ag, Cm, ×1, 13.92, +3.7
Ag Au Tl Au Tl Au Au Tl Ag Tl Ag Ag, Cm, ×1, 13.17, +7.9, left the framework
Tl Au Tl Au Au Au Ag Tl Tl Ag Ag Ag, Cm, ×1, 13.92, +9.1
Ag Au Tl Au Tl Ag Au Ag Tl Tl Ag Au, Cm, ×1, 13.88, +9.6
Ag Au Ag Au Ag Au Au Tl Tl Tl Ag Tl, Cm, ×1, 13.92, +3.6
Ag Au Tl Au Ag Tl Au Tl Ag Tl Ag Au, Cm, ×1, 13.89, +10.0
Ag Au Tl Au Tl Tl Ag Au Au Tl Ag Ag, Cm, ×1, 13.96, +11.6, left the framework
Tl Au Tl Au Ag Au Au Tl Tl Ag Ag Ag, Cm, ×1, 13.90, 0.0
Au Au Ag Au Tl Ag Au Ag Tl Tl Ag Tl, Cm, ×1, 13.86, +10.2
Au Ag Tl Au Tl Tl Au Ag Ag Tl Au Ag, ×2, 13.97, +10.2, left the framework
Tl Ag Tl Au Au Au Au Tl Tl Ag Ag Ag, ×2, 13.88, +9.7
Ag Au Tl Ag Ag Tl Au Tl Ag Tl Au Au, ×2, 13.98, +10.2, left the framework
Tl Ag Ag Au Tl Au Au Ag Tl Ag Au Tl, ×2, 13.98, +5.9, left the framework
Ag Au Ag Ag Tl Au Au Au Tl Tl Ag Tl, ×2, 13.87, +10.3
Tl Au Tl Ag Tl Tl Au Ag Au Ag Au Ag, ×2, 14.02, +7.4, left the framework
Ag Ag Tl Au Ag Tl Au Tl Au Tl Au Ag, ×2, 14.00, +3.8, left the framework
Ag Au Ag Ag Tl Tl Au Ag Au Tl Au Tl, ×2, 13.99, +4.0, left the framework
Ag Au Tl Au Ag Tl Ag Tl Au Tl Au Ag, Cm, ×1, 14.00, +3.8, left the framework
Tl Au Ag Au Ag Tl Ag Tl Au Ag Au Tl, Cm, ×1, 14.00, +5.0, left the framework
Ag Au Au Au Tl Au Ag Ag Tl Tl Ag Tl, Cm, ×1, 13.89, +11.5
Au Au Tl Ag Ag Au Au Tl Tl Tl Ag Ag, ×2, 13.88, +10.3
Ag Au Tl Au Ag Tl Au Tl Ag Tl Au Ag, Cm, ×1, 13.95, +2.3, left the framework
Au Au Ag Au Tl Au Ag Ag Tl Tl Ag Tl, Cm, ×1, 13.88, +11.4
Ag Au Tl Au Tl Au Ag Ag Tl Tl Ag Au, Cm, ×1, 13.92, +10.4
Tl Au Tl Au Au Ag Au Tl Tl Ag Ag Ag, Cm, ×1, 13.88, +8.2
Tl Au Ag Au Ag Tl Au Tl Ag Ag Au Tl, Cm, ×1, 13.95, +3.9, left the framework
Ag Au Tl Au Ag Au Au Tl Ag Tl Tl Ag, Cm, ×1, 13.92, +4.2
Ag Ag Tl Ag Ag Tl Au Tl Au Tl Au Au, Cm, ×1, 13.99, +11.9, left the framework
Ag Au Au Au Tl Ag Au Ag Tl Tl Ag Tl, Cm, ×1, 13.84, +10.5
Tl Au Ag Au Ag Au Au Tl Ag Ag Tl Tl, Cm, ×1, 13.92, +6.1
Ag Au Tl Au Tl Au Au Ag Ag Tl Tl Ag, Cm, ×1, 13.92, +4.8
Ag Au Tl Au Tl Ag Au Au Tl Tl Ag Ag, Cm, ×1, 13.85, +9.8
Tl Au Ag Au Tl Au Au Ag Ag Ag Tl Tl, Cm, ×1, 13.92, +6.6
Tl Au Ag Au Tl Ag Au Au Tl Ag Ag Tl, Cm, ×1, 13.85, +10.8
Ag Au Tl Au Tl Tl Au Ag Ag Tl Au Ag, Cm, ×1, 13.95, +2.4, left the framework
Ag Au Tl Au Ag Au Ag Tl Tl Tl Ag Au, Cm, ×1, 13.92, +8.9
Tl Au Ag Au Tl Tl Au Ag Ag Ag Au Tl, Cm, ×1, 13.95, +4.1, left the framework
Au Au Tl Ag Tl Au Au Ag Tl Tl Ag Ag, ×2, 13.88, +10.0
Ag Ag Tl Au Ag Au Au Tl Tl Tl Ag Au, ×2, 13.89, +9.3
Ag Au Ag Au Tl Ag Au Au Tl Tl Ag Tl, Cm, ×1, 13.85, +9.8
Ag Au Ag Au Tl Au Au Ag Ag Tl Tl Tl, Cm, ×1, 13.92, +6.0
Au Au Tl Au Tl Tl Ag Ag Au Tl Ag Ag, Cm, ×1, 13.97, +10.2, left the framework
Tl Au Au Au Ag Ag Au Tl Tl Ag Ag Tl, Cm, ×1, 13.85, +10.4
Tl Au Tl Au Tl Au Au Ag Ag Ag Tl Ag, Cm, ×1, 13.96, +8.1
Tl Au Tl Au Ag Au Au Tl Ag Tl Ag Ag, Cm, ×1, 13.17, +7.7, left the framework
Ag Au Tl Ag Tl Au Au Ag Tl Tl Ag Au, ×2, 13.88, +11.1
Tl Ag Tl Au Ag Au Au Tl Tl Ag Ag Au, ×2, 13.88, +10.6
Au Au Ag Ag Tl Au Au Ag Tl Tl Ag Tl, ×2, 13.88, +11.0
Au Au Tl Au Ag Au Ag Tl Tl Tl Ag Ag, Cm, ×1, 13.89, +10.8
Ag Au Ag Au Tl Tl Au Ag Ag Tl Au Tl, Cm, ×1, 13.94, +3.3, left the framework
Ag Au Tl Au Au Tl Au Tl Ag Tl Ag Ag, Cm, ×1, 13.88, +11.3
Au Au Tl Au Tl Au Ag Ag Tl Tl Ag Ag, Cm, ×1, 13.89, +10.4
Ag Au Tl Au Au Ag Au Tl Tl Tl Ag Ag, Cm, ×1, 13.87, +9.2
Tl Au Tl Au Ag Tl Au Tl Ag Ag Au Ag, Cm, ×1, 13.95, +3.1, left the framework
Ag Au Tl Ag Au Ag Au Tl Tl Tl Au Ag, ×2, 13.91, +10.3, left the framework
Tl Au Tl Au Tl Au Au Ag Ag Tl Ag Ag, Cm, ×1, 13.23, +10.4, left the framework
Au Au Tl Au Ag Tl Ag Tl Au Tl Ag Ag, Cm, ×1, 13.97, +11.2, left the framework
Tl Au Au Au Tl Ag Au Ag Tl Ag Ag Tl, Cm, ×1, 13.85, +10.0
Tl Au Tl Au Ag Au Au Tl Ag Ag Tl Ag, Cm, ×1, 13.93, +4.9
Tl Ag Ag Au Au Au Au Tl Tl Ag Ag Tl, ×2, 13.88, +10.7
Ag Ag Ag Au Tl Au Au Ag Tl Tl Au Tl, ×2, 13.98, +6.0, left the framework
Ag Ag Tl Au Tl Tl Au Ag Ag Tl Au Au, ×2, 13.97, +11.4, left the framework
Tl Au Tl Ag Ag Tl Au Tl Ag Ag Au Au, ×2, 13.97, +12.0, left the framework
Ag Ag Tl Au Au Au Au Tl Tl Tl Ag Ag, ×2, 13.88, +10.6
Au Au Tl Ag Ag Tl Au Tl Ag Tl Au Ag, ×2, 13.96, +11.2, left the framework
Ag Au Tl Au Ag Au Au Tl Tl Tl Ag Ag, Cm, ×1, 13.90, 0.0
Au Au Tl Au Ag Tl Au Tl Ag Tl Ag Ag, Cm, ×1, 13.88, +10.9
Ag Au Ag Au Tl Au Au Tl Ag Tl Ag Tl, Cm, ×1, 13.31, +9.9, left the framework
Tl Au Tl Au Ag Tl Au Tl Ag Ag Ag Au, Cm, ×1, 13.88, +11.6
Au Au Tl Au Tl Ag Au Ag Tl Tl Ag Ag, Cm, ×1, 13.86, +8.8
Tl Au Ag Au Ag Au Au Tl Tl Ag Ag Tl, Cm, ×1, 13.90, +0.5
Ag Au Tl Au Au Au Ag Tl Tl Tl Ag Ag, Cm, ×1, 13.92, +10.3
Tl Au Ag Ag Tl Tl Au Ag Au Ag Au Tl, ×2, 13.99, +4.7, left the framework
Tl Ag Au Au Tl Au Au Ag Tl Ag Ag Tl, ×2, 13.90, +9.8
Tl Au Ag Ag Tl Au Au Au Tl Ag Ag Tl, ×2, 13.87, +11.1
Tl Au Ag Ag Ag Tl Au Tl Au Ag Au Tl, ×2, 14.00, +5.0, left the framework
Ag Au Au Ag Tl Au Au Ag Tl Tl Ag Tl, ×2, 13.89, +10.8
Tl Au Ag Ag Tl Au Au Ag Tl Au Ag Tl, ×2, 13.88, +10.7
Tl Au Au Au Ag Au Ag Tl Tl Ag Ag Tl, Cm, ×1, 13.89, +11.2
Ag Au Tl Au Ag Tl Au Tl Au Tl Ag Ag, Cm, ×1, 13.96, +2.1, left the framework
Ag Au Ag Au Tl Au Ag Au Tl Tl Ag Tl, Cm, ×1, 13.88, +10.8
Au Au Tl Au Tl Tl Au Ag Ag Tl Ag Ag, Cm, ×1, 13.87, +10.7, left the framework
Ag Au Tl Au Tl Au Au Ag Tl Tl Ag Ag, Cm, ×1, 13.90, +0.5
Tl Au Ag Au Tl Au Au Ag Tl Ag Ag Tl, Cm, ×1, 13.90, +1.1
Au Au Tl Au Ag Ag Au Tl Tl Tl Ag Ag, Cm, ×1, 13.87, +9.1
Ag Au Tl Au Ag Tl Ag Tl Ag Tl Au Au, Cm, ×1, 13.96, +11.5, left the framework
Ag Ag Ag Au Ag Au Au Tl Tl Tl Au Tl, ×2, 14.00, +8.6, left the framework
Au Au Tl Ag Ag Ag Au Tl Tl Tl Au Ag, ×2, 13.89, +10.8, left the framework
Ag Au Tl Ag Tl Au Au Ag Tl Tl Au Ag, ×2, 13.98, +5.6, left the framework

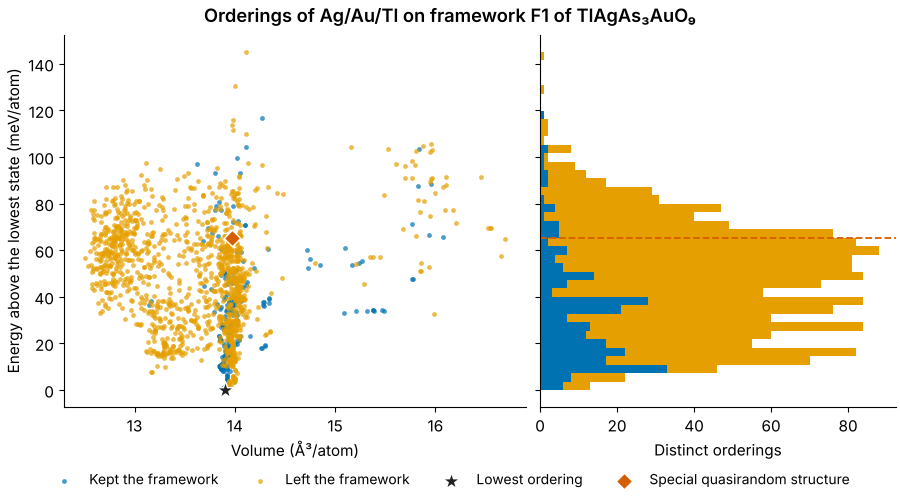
A sample of 1,527 orderings of Ag/Au/Tl in the 60-atom cell of framework F1, weighted towards low energies, lies from 0.0 to +145.3 meV/atom once relaxed. The special quasirandom structure lies at +65.2. In 1,275 the atoms left the framework.
